# Thermal expansion and heat capacity: RbXeF3, polymorph S2

The nominal charges in RbXeF3 are Rb +1, Xe +2 and F -1.

The phonons here are calculated in the learned interatomic potential that was used for the structure search.

A harmonic crystal doesn't expand. A real one does because its frequencies change with strain, so that straining it can lower the phonons' free energy at the cost of some elastic energy. Two routes are taken. The first expands to first order about the static structure, which gives every direction. The second finds the least of the free energy over several volumes, which also gives the bulk modulus against temperature, but it keeps the static shape of the cell at each volume. Neither includes the change of frequency that the phonons' own amplitudes bring.

## Polymorph S2

The structure (Pmmn, 20 atoms) was taken from DFT and relaxed again in the learned potential, since phonons need a structure at rest in the forces that are used. Its volume went from 20.598 to 20.759 Å³ per atom, a change of 0.8%, and the furthest that an atom moved within the cell was 0.038 Å. The conventional cell is then a = 3.878, b = 6.858 and c = 15.613 Å, with α = 90.0°, β = 90.0° and γ = 90.0°.

The force constants come from moving each of the 20 atoms of the primitive cell by ±0.02 Å along three axes, in a supercell of 1580 atoms. On a mesh of 18×10×4 wave vectors, which avoids Γ, the frequencies reach 17.10 THz and average 5.36 THz. The lowest is 0.16 THz, so none is imaginary.

The mesh's modes are spread as follows, per atom of the crystal. Each mode is divided among the elements by their shares of its kinetic energy.

| Frequency (THz) | All | F | Rb | Xe |
| --- | --- | --- | --- | --- |
| 0.00 to 0.57 | 0.0101 | 0.0022 | 0.0025 | 0.0055 |
| 0.57 to 1.14 | 0.0839 | 0.0188 | 0.0184 | 0.0466 |
| 1.14 to 1.71 | 0.3247 | 0.0714 | 0.0593 | 0.1939 |
| 1.71 to 2.28 | 0.3978 | 0.0970 | 0.1505 | 0.1503 |
| 2.28 to 2.85 | 0.3350 | 0.1105 | 0.1504 | 0.0741 |
| 2.85 to 3.42 | 0.2758 | 0.1428 | 0.1218 | 0.0112 |
| 3.42 to 3.99 | 0.1726 | 0.1147 | 0.0535 | 0.0044 |
| 3.99 to 4.56 | 0.1064 | 0.0945 | 0.0107 | 0.0012 |
| 4.56 to 5.13 | 0.1192 | 0.1095 | 0.0089 | 0.0008 |
| 5.13 to 5.70 | 0.0964 | 0.0865 | 0.0096 | 0.0003 |
| 5.70 to 6.27 | 0.0942 | 0.0883 | 0.0049 | 0.0010 |
| 6.27 to 6.84 | 0.2181 | 0.1883 | 0.0032 | 0.0266 |
| 6.84 to 7.41 | 0.1994 | 0.1713 | 0.0020 | 0.0261 |
| 7.41 to 7.98 | 0.1531 | 0.1374 | 0.0037 | 0.0120 |
| 7.98 to 8.55 | 0.0133 | 0.0123 | 0.0004 | 0.0006 |
| 14.26 to 14.83 | 0.0314 | 0.0243 | 0.0000 | 0.0071 |
| 14.83 to 15.40 | 0.2025 | 0.1881 | 0.0000 | 0.0144 |
| 15.40 to 15.97 | 0.1249 | 0.1092 | 0.0000 | 0.0156 |
| 15.97 to 16.54 | 0.0281 | 0.0225 | 0.0000 | 0.0056 |
| 16.54 to 17.11 | 0.0132 | 0.0104 | 0.0000 | 0.0028 |

### Heat capacity and entropy

With x = hν/kT, a mode adds k·x²eˣ/(eˣ − 1)² to the heat capacity, k[x/(eˣ − 1) − ln(1 − e⁻ˣ)] to the entropy, and hν/2 + kT ln(1 − e⁻ˣ) to the free energy. These are averaged over the mesh, and given per atom. The mean square frequency is 48.24 THz², which corresponds to a Debye temperature of (h/k)·√(5⟨ν²⟩/3) = 430 K.

| T (K) | Free energy (meV) | Energy (meV) | Entropy (k) | Cv (k) | Cv (J/(g K)) |
| --- | --- | --- | --- | --- | --- |
| 0 | 33.25 | 33.25 | 0.0000 | 0.0000 | 0.0000 |
| 30 | 33.02 | 33.83 | 0.3133 | 0.6500 | 0.0987 |
| 40 | 32.65 | 34.52 | 0.5416 | 0.9433 | 0.1432 |
| 50 | 32.08 | 35.44 | 0.7793 | 1.1888 | 0.1805 |
| 75 | 29.77 | 38.53 | 1.3544 | 1.6465 | 0.2500 |
| 100 | 26.29 | 42.42 | 1.8725 | 1.9503 | 0.2962 |
| 125 | 21.75 | 46.86 | 2.3317 | 2.1616 | 0.3283 |
| 150 | 16.28 | 51.70 | 2.7402 | 2.3169 | 0.3518 |
| 200 | 2.92 | 62.17 | 3.4381 | 2.5279 | 0.3839 |
| 250 | −13.18 | 73.37 | 4.0174 | 2.6597 | 0.4039 |
| 300 | −31.58 | 85.03 | 4.5105 | 2.7458 | 0.4170 |
| 350 | −51.96 | 96.99 | 4.9384 | 2.8042 | 0.4258 |
| 400 | −74.06 | 109.17 | 5.3157 | 2.8452 | 0.4321 |
| 450 | −97.71 | 121.49 | 5.6526 | 2.8748 | 0.4366 |
| 500 | −122.73 | 133.93 | 5.9567 | 2.8969 | 0.4399 |
| 600 | −176.41 | 159.03 | 6.4877 | 2.9268 | 0.4445 |
| 700 | −234.32 | 184.34 | 6.9404 | 2.9455 | 0.4473 |
| 800 | −295.86 | 209.78 | 7.3346 | 2.9579 | 0.4492 |
| 900 | −360.60 | 235.31 | 7.6835 | 2.9665 | 0.4505 |
| 1000 | −428.18 | 260.90 | 7.9964 | 2.9728 | 0.4514 |

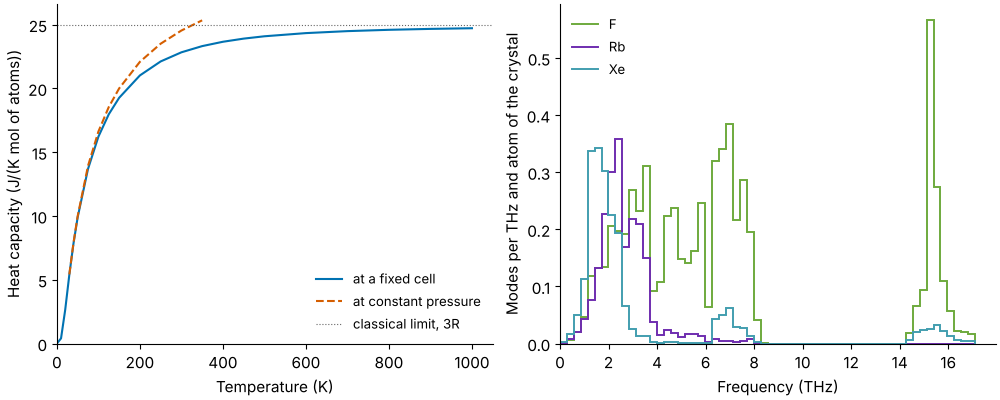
The lattice's heat capacity in S2 (left), and the density of the phonons from which it comes, divided among the elements by their shares of each mode's kinetic energy (right). The curve at constant pressure ends before the strain from warming passes 1.7% in the mean or 3% in one direction.

### Stiffness

The cell was strained by ±0.6% in each of the six Voigt directions, with shears as engineering strains, and its atoms were relaxed each time. x, y and z are the Cartesian axes in which the conventional cell's unit vectors are a = (1.000, 0.000, 0.000), b = (0.000, 1.000, 0.000), c = (0.000, 0.000, 1.000). Stresses are in GPa, and positive in tension.

| Strain | xx | yy | zz | yz | xz | xy | Energy (meV/atom) | Largest shift (Å) |
| --- | --- | --- | --- | --- | --- | --- | --- | --- |
| +xx | 0.248 | 0.076 | 0.079 | 0.000 | 0.000 | 0.000 | 0.097 | 0.008 |
| −xx | −0.261 | −0.080 | −0.082 | 0.000 | 0.000 | 0.000 | 0.101 | 0.007 |
| +yy | 0.075 | 0.359 | 0.062 | 0.000 | 0.000 | 0.000 | 0.141 | 0.012 |
| −yy | −0.081 | −0.380 | −0.069 | 0.000 | 0.000 | 0.000 | 0.146 | 0.011 |
| +zz | 0.078 | 0.063 | 0.160 | 0.000 | 0.000 | 0.000 | 0.063 | 0.007 |
| −zz | −0.083 | −0.067 | −0.168 | 0.000 | 0.000 | 0.000 | 0.065 | 0.006 |
| +yz | −0.001 | −0.001 | −0.001 | 0.047 | 0.000 | 0.000 | 0.018 | 0.008 |
| −yz | −0.001 | −0.001 | −0.001 | −0.047 | 0.000 | 0.000 | 0.018 | 0.008 |
| +xz | −0.001 | −0.001 | −0.001 | 0.000 | 0.051 | 0.000 | 0.020 | 0.006 |
| −xz | −0.001 | −0.002 | −0.001 | 0.000 | −0.051 | 0.000 | 0.020 | 0.006 |
| +xy | −0.001 | −0.001 | −0.001 | 0.000 | 0.000 | 0.068 | 0.027 | 0.007 |
| −xy | −0.001 | −0.001 | −0.001 | 0.000 | 0.000 | −0.068 | 0.027 | 0.007 |

Each column of the stiffness is the difference between two such stresses over 0.012. So C₁₁ = (0.248 − (−0.261))/0.012 = 42.4 GPa. Making the matrix symmetric and giving it the relaxed structure's symmetry changes no entry by more than 0.1 GPa.

| C (GPa) | xx | yy | zz | yz | xz | xy |
| --- | --- | --- | --- | --- | --- | --- |
| xx | 42.4 | 13.0 | 13.4 | 0.0 | 0.0 | 0.0 |
| yy | 13.0 | 61.5 | 10.9 | 0.0 | 0.0 | 0.0 |
| zz | 13.4 | 10.9 | 27.4 | 0.0 | 0.0 | 0.0 |
| yz | 0.0 | 0.0 | 0.0 | 7.8 | 0.0 | 0.0 |
| xz | 0.0 | 0.0 | 0.0 | 0.0 | 8.5 | 0.0 |
| xy | 0.0 | 0.0 | 0.0 | 0.0 | 0.0 | 11.4 |

Its least eigenvalue is 7.8 GPa, so it resists every strain. Its inverse is the compliance S, and one over the sum of S's upper left nine entries is the static bulk modulus under even pressure, 20.8 GPa.

### Grüneisen parameters

The force constants were calculated again in each of the twelve strained cells. A mode with eigenvector e and angular frequency ω then has γᵢ = −⟨e|∂D/∂εᵢ|e⟩/(2ω²) = −∂ln ω/∂εᵢ, where D is the dynamical matrix, and its volume parameter is the mean of γ along x, y and z. The optical modes at Γ are these. Each tensor is given the relaxed structure's symmetry, since a supercell can have less. Modes within 0.005 THz share their mean. No separate long-range electric term is added to the phonons, so the splitting of longitudinal from transverse optical modes is missing at Γ and rough near it.

| Mode | THz | Mostly | γ xx | γ yy | γ zz | γ volume |
| --- | --- | --- | --- | --- | --- | --- |
| 4 | 0.75 | Rb 47% | 5.81 | 7.05 | 2.71 | 5.19 |
| 5 | 0.78 | Rb 45% | 5.32 | 8.57 | 4.16 | 6.02 |
| 6 | 1.00 | Xe 58% | 2.16 | 3.00 | 3.16 | 2.77 |
| 7 | 1.00 | Xe 66% | 0.99 | 1.87 | 3.68 | 2.18 |
| 8 | 1.47 | Xe 73% | 2.07 | 1.71 | 3.63 | 2.47 |
| 9 | 1.48 | Xe 43% | 2.42 | 1.84 | 4.86 | 3.04 |
| 10 | 1.54 | Rb 65% | 0.56 | 2.23 | 1.73 | 1.51 |
| 11 | 1.60 | Xe 79% | 2.33 | 3.14 | 4.33 | 3.27 |
| 12 | 1.77 | Xe 67% | 2.30 | 3.86 | 3.67 | 3.28 |
| 13 | 1.90 | Rb 61% | 2.89 | 3.66 | 1.83 | 2.79 |
| 14 | 1.92 | F 99% | 3.23 | 4.00 | 6.01 | 4.41 |
| 15 | 1.93 | Xe 82% | 1.80 | 2.51 | 4.35 | 2.89 |
| 16 | 2.02 | Xe 77% | 2.41 | 2.74 | 4.16 | 3.10 |
| 17 | 2.04 | F 99% | 3.96 | 2.37 | 6.14 | 4.16 |
| 18 | 2.05 | Rb 64% | 2.91 | 2.90 | 1.31 | 2.37 |
| 19 | 2.30 | Xe 63% | 2.59 | 2.29 | 3.37 | 2.75 |
| 20 | 2.36 | Rb 98% | 2.86 | 2.99 | 1.10 | 2.31 |
| 21 | 2.46 | Rb 98% | 2.69 | 2.82 | 1.48 | 2.33 |
| 22 | 2.49 | Xe 70% | 1.89 | 2.10 | 3.32 | 2.44 |
| 23 | 2.72 | F 92% | 2.37 | 2.95 | 3.15 | 2.83 |
| 24 | 2.74 | F 100% | 1.71 | −0.84 | 6.12 | 2.33 |
| 25 | 2.83 | Rb 93% | 0.61 | 1.21 | 1.46 | 1.10 |
| 26 | 3.01 | Rb 95% | 1.63 | 1.28 | 0.50 | 1.13 |
| 27 | 3.06 | Rb 91% | 1.72 | 1.83 | 0.99 | 1.52 |
| 28 | 3.12 | F 100% | 1.50 | −2.92 | 5.88 | 1.48 |
| 29 | 3.22 | F 94% | 2.02 | 0.44 | 3.75 | 2.07 |
| 30 | 3.27 | F 100% | 1.46 | 0.72 | 3.11 | 1.76 |
| 31 | 3.70 | F 82% | 2.04 | −1.51 | 2.93 | 1.15 |
| 32 | 3.79 | Rb 82% | 1.49 | 0.97 | 1.38 | 1.28 |
| 33 | 4.50 | F 94% | 1.84 | 0.56 | 2.19 | 1.53 |
| 34 | 4.53 | F 91% | 1.77 | 0.79 | 2.54 | 1.70 |
| 35 | 4.77 | F 100% | 2.59 | 2.51 | 0.86 | 1.99 |
| 36 | 4.98 | F 100% | 2.23 | 2.30 | 1.00 | 1.84 |
| 37 | 5.10 | F 78% | −0.43 | 1.22 | 0.84 | 0.54 |
| 38 | 5.21 | F 82% | 2.46 | 2.62 | 0.93 | 2.01 |
| 39 | 5.23 | F 81% | 2.58 | 2.69 | 0.91 | 2.06 |
| 40 | 5.56 | F 97% | 0.17 | 1.82 | 1.37 | 1.12 |
| 41 | 5.79 | F 91% | 2.85 | 1.84 | 1.56 | 2.08 |
| 42 | 5.88 | F 93% | 2.53 | 1.51 | 1.55 | 1.86 |
| 43 | 6.29 | F 78% | 0.12 | 0.45 | 0.38 | 0.31 |
| 44 | 6.43 | F 80% | 0.22 | 0.42 | 0.43 | 0.36 |
| 45 | 6.69 | F 84% | 0.17 | 0.15 | 0.74 | 0.35 |
| 46 | 6.93 | F 87% | 0.17 | −0.24 | 1.03 | 0.32 |
| 47 | 7.23 | F 85% | 0.39 | 0.67 | 0.69 | 0.58 |
| 48 | 7.43 | F 86% | 0.63 | −0.18 | 0.75 | 0.40 |
| 49 | 7.64 | F 89% | 0.81 | 0.49 | 0.62 | 0.64 |
| 50 | 7.66 | F 87% | 1.07 | 0.99 | 0.44 | 0.83 |
| 51 | 8.08 | F 95% | 1.23 | 0.95 | 0.78 | 0.99 |
| 52 | 8.30 | F 94% | 1.33 | 1.09 | 0.71 | 1.05 |
| 53 | 14.23 | F 77% | −0.16 | 0.32 | −0.25 | −0.03 |
| 54 | 14.59 | F 76% | −0.01 | 0.20 | −0.21 | 0.00 |
| 55 | 15.14 | F 76% | 0.04 | 0.14 | −0.08 | 0.04 |
| 56 | 15.26 | F 100% | 0.06 | 0.68 | 0.11 | 0.28 |
| 57 | 15.36 | F 100% | 0.14 | 0.68 | 0.08 | 0.30 |
| 58 | 15.57 | F 100% | 0.16 | 0.69 | 0.10 | 0.32 |
| 59 | 15.65 | F 75% | 0.04 | 0.05 | 0.00 | 0.03 |
| 60 | 15.75 | F 100% | 0.14 | 0.64 | 0.18 | 0.32 |

Over the whole mesh, with the branches numbered by frequency at each wave vector:

| Branch | Range (THz) | Mean γ | Its standard deviation | Heat capacity at 300 K (k) | Mostly |
| --- | --- | --- | --- | --- | --- |
| 1 | 0.16 to 1.40 | 2.79 | 0.48 | 0.998 | Xe 64% |
| 2 | 0.22 to 1.41 | 2.42 | 0.42 | 0.997 | Xe 66% |
| 3 | 0.35 to 1.47 | 2.47 | 0.55 | 0.997 | Xe 66% |
| 4 | 0.59 to 1.52 | 2.52 | 0.66 | 0.997 | Xe 61% |
| 5 | 0.65 to 1.62 | 2.47 | 0.70 | 0.996 | Xe 56% |
| 6 | 1.01 to 1.64 | 2.54 | 0.57 | 0.995 | Xe 54% |
| 7 | 1.05 to 1.87 | 2.43 | 0.61 | 0.995 | Xe 56% |
| 8 | 1.23 to 1.88 | 2.32 | 0.59 | 0.994 | Xe 52% |
| 9 | 1.41 to 1.95 | 2.16 | 0.62 | 0.994 | Xe 43% |
| 10 | 1.50 to 2.01 | 2.13 | 0.58 | 0.993 | Xe 44% |
| 11 | 1.53 to 2.16 | 2.27 | 0.57 | 0.992 | Xe 49% |
| 12 | 1.64 to 2.18 | 2.25 | 0.66 | 0.992 | Xe 43% |
| 13 | 1.74 to 2.23 | 2.35 | 0.66 | 0.991 | Rb 35% |
| 14 | 1.82 to 2.30 | 2.43 | 0.65 | 0.991 | Rb 37% |
| 15 | 1.91 to 2.38 | 2.32 | 0.62 | 0.990 | Rb 49% |
| 16 | 1.97 to 2.42 | 2.24 | 0.59 | 0.990 | Rb 47% |
| 17 | 2.03 to 2.48 | 2.24 | 0.61 | 0.989 | Rb 42% |
| 18 | 2.04 to 2.50 | 2.15 | 0.65 | 0.988 | Rb 46% |
| 19 | 2.14 to 2.60 | 2.24 | 0.68 | 0.988 | Rb 46% |
| 20 | 2.28 to 2.61 | 2.28 | 0.76 | 0.987 | Rb 49% |
| 21 | 2.38 to 2.91 | 2.70 | 0.62 | 0.986 | F 44% |
| 22 | 2.41 to 2.92 | 2.53 | 0.72 | 0.985 | F 40% |
| 23 | 2.46 to 3.18 | 1.95 | 0.38 | 0.983 | F 47% |
| 24 | 2.72 to 3.18 | 1.84 | 0.29 | 0.982 | F 58% |
| 25 | 2.82 to 3.37 | 1.52 | 0.38 | 0.981 | Rb 59% |
| 26 | 2.90 to 3.42 | 1.51 | 0.37 | 0.980 | F 49% |
| 27 | 3.00 to 3.44 | 1.68 | 0.35 | 0.978 | Rb 51% |
| 28 | 3.05 to 3.48 | 1.90 | 0.28 | 0.978 | F 62% |
| 29 | 3.11 to 3.64 | 1.72 | 0.23 | 0.976 | F 58% |
| 30 | 3.33 to 3.67 | 1.55 | 0.30 | 0.974 | F 63% |
| 31 | 3.45 to 3.93 | 1.66 | 0.30 | 0.972 | F 69% |
| 32 | 3.60 to 3.98 | 1.69 | 0.23 | 0.971 | F 73% |
| 33 | 4.03 to 4.61 | 1.44 | 0.16 | 0.961 | F 88% |
| 34 | 4.03 to 4.71 | 1.46 | 0.17 | 0.960 | F 90% |
| 35 | 4.38 to 4.88 | 1.62 | 0.11 | 0.955 | F 91% |
| 36 | 4.40 to 5.01 | 1.53 | 0.17 | 0.953 | F 93% |
| 37 | 4.94 to 5.86 | 1.84 | 0.13 | 0.941 | F 91% |
| 38 | 5.07 to 5.88 | 1.78 | 0.07 | 0.940 | F 92% |
| 39 | 5.10 to 6.10 | 1.73 | 0.16 | 0.934 | F 91% |
| 40 | 5.13 to 6.14 | 1.77 | 0.15 | 0.933 | F 92% |
| 41 | 5.91 to 6.61 | 1.12 | 0.41 | 0.919 | F 90% |
| 42 | 5.93 to 6.67 | 0.85 | 0.44 | 0.916 | F 86% |
| 43 | 6.33 to 6.75 | 0.71 | 0.28 | 0.913 | F 86% |
| 44 | 6.43 to 6.79 | 0.57 | 0.23 | 0.911 | F 84% |
| 45 | 6.67 to 6.98 | 0.67 | 0.32 | 0.906 | F 87% |
| 46 | 6.80 to 7.18 | 0.54 | 0.20 | 0.904 | F 85% |
| 47 | 6.91 to 7.41 | 0.59 | 0.20 | 0.900 | F 86% |
| 48 | 6.95 to 7.44 | 0.48 | 0.13 | 0.896 | F 86% |
| 49 | 7.00 to 7.63 | 0.59 | 0.17 | 0.891 | F 88% |
| 50 | 7.06 to 7.85 | 0.80 | 0.20 | 0.887 | F 89% |
| 51 | 7.55 to 8.07 | 0.75 | 0.14 | 0.881 | F 90% |
| 52 | 7.56 to 8.27 | 0.81 | 0.16 | 0.880 | F 91% |
| 53 | 14.33 to 15.24 | 0.13 | 0.08 | 0.633 | F 88% |
| 54 | 14.58 to 15.30 | 0.13 | 0.07 | 0.630 | F 88% |
| 55 | 14.74 to 15.32 | 0.14 | 0.07 | 0.626 | F 89% |
| 56 | 14.82 to 15.37 | 0.18 | 0.07 | 0.624 | F 94% |
| 57 | 15.29 to 16.16 | 0.21 | 0.06 | 0.613 | F 88% |
| 58 | 15.36 to 16.18 | 0.22 | 0.05 | 0.610 | F 88% |
| 59 | 15.42 to 16.93 | 0.23 | 0.05 | 0.602 | F 87% |
| 60 | 15.43 to 17.10 | 0.23 | 0.04 | 0.597 | F 87% |

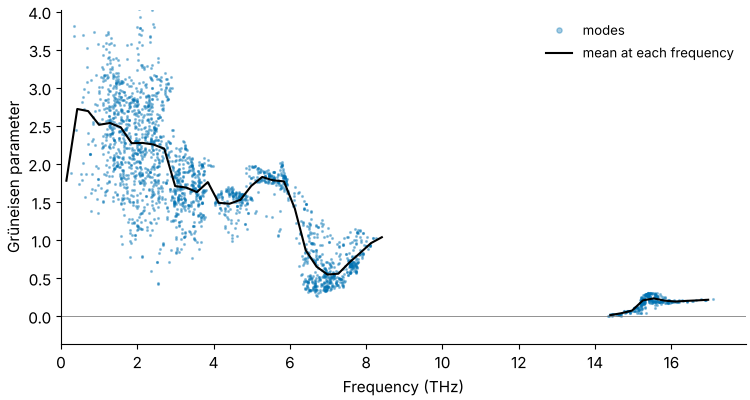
The volume Grüneisen parameters of 2,500 modes of S2 picked at random from the mesh, of which 7 lie outside the plot. A positive one softens as the crystal swells. Modes with a negative one hold 0.0% of the heat capacity at 300 K.

### Expansion to first order

Warming at a fixed cell builds up a thermal pressure, positive in compression, whose slope with temperature is Σ c·γᵢ/V over the modes, where c is a mode's heat capacity. Letting the cell yield turns that into α = S·Σ c·γ/V. At 300 K, Cv = 2.7458 k per atom and V = 20.759 Å³ per atom, so Cv/V = 1.8262 MPa/K.

| Direction | γ, weighted by heat capacity | Thermal pressure's slope (MPa/K) | α (10⁻⁶/K) |
| --- | --- | --- | --- |
| xx | 1.649 | 3.011 | 35.88 |
| yy | 1.488 | 2.718 | 20.52 |
| zz | 1.752 | 3.199 | 91.09 |
| yz | 0.000 | 0.000 | 0.00 |
| xz | 0.000 | 0.000 | 0.00 |
| xy | 0.000 | 0.000 | 0.00 |

The first three add up to a volume coefficient of 147.5×10⁻⁶/K, and the shears are engineering strains. The tensor's principal values are 20.5, 35.9, 91.1×10⁻⁶/K. Zero-point motion alone swells the static cell by 1.15% in volume. The heat capacity at constant pressure adds T·V·α·C·α, which is 0.2053 k per atom at 300 K.

| T (K) | γ = αBV/Cv | α along a (10⁻⁶/K) | along b | along c | α volume | Volume over the static one (%) | Cp (J/(K mol of atoms)) |
| --- | --- | --- | --- | --- | --- | --- | --- |
| 30 | 2.358 | 10.10 | 8.56 | 30.43 | 49.09 | 1.203 | 5.423 |
| 40 | 2.290 | 14.61 | 10.88 | 43.70 | 69.20 | 1.263 | 7.893 |
| 50 | 2.224 | 18.26 | 12.48 | 53.97 | 84.71 | 1.340 | 9.979 |
| 75 | 2.081 | 24.73 | 15.03 | 69.98 | 109.74 | 1.586 | 13.927 |
| 100 | 1.978 | 28.70 | 16.56 | 78.30 | 123.56 | 1.879 | 16.617 |
| 125 | 1.903 | 31.15 | 17.60 | 82.99 | 131.74 | 2.199 | 18.542 |
| 150 | 1.845 | 32.72 | 18.36 | 85.82 | 136.90 | 2.536 | 20.001 |
| 200 | 1.763 | 34.48 | 19.41 | 88.84 | 142.72 | 3.236 | 22.085 |
| 250 | 1.711 | 35.37 | 20.08 | 90.29 | 145.74 | 3.958 | 23.504 |
| 300 | 1.677 | 35.88 | 20.52 | 91.09 | 147.49 | 4.692 | 24.537 |
| 350 | 1.654 | 36.19 | 20.83 | 91.57 | 148.59 | 5.432 | 25.336 |

Under 30 K the mesh is too coarse for the few modes that count. By 400 K the strain from warming has passed 1.7% in the mean or 3% in one direction, and a theory of first order gives no value.

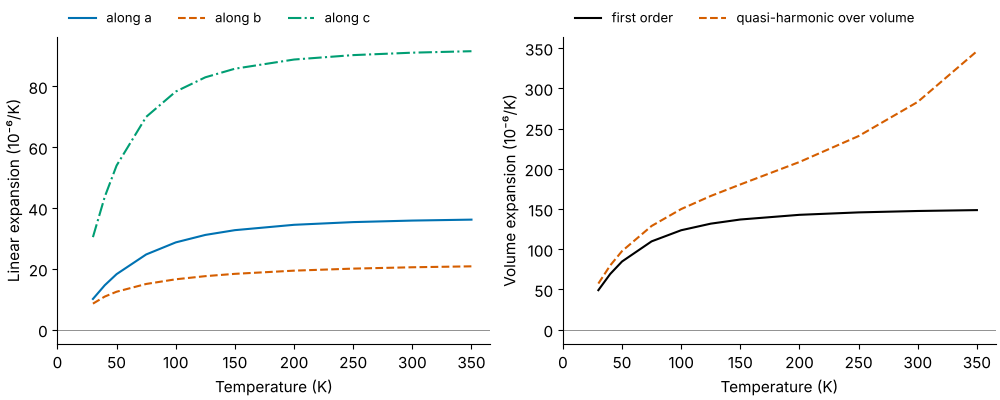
The coefficients of thermal expansion of S2, along the conventional cell's axes to first order (left) and of its volume (right). The first-order curves end before the strain from warming passes 1.7% in the mean or 3% in one direction. The quasi-harmonic curve ends where its least free energy leaves the volumes in the fit, or at 1,000 K.

### The quasi-harmonic approximation over volume

At each of these volumes the cell's shape and the atoms were relaxed in the static potential, and the phonons were calculated again. Energies are in meV per atom, the static one being measured from the static minimum.

| Change (%) | Volume (Å³/atom) | Static energy | Static pressure (GPa) | Lowest mode (THz) | Mean (THz) | Phonons' free energy at 0 K | 300 K | 600 K | 900 K | In the fit |
| --- | --- | --- | --- | --- | --- | --- | --- | --- | --- | --- |
| −3.5 | 20.032 | 1.81 | 0.837 | 0.18 | 5.541 | 34.38 | −27.25 | −167.97 | −347.99 | yes |
| −2.0 | 20.344 | 0.57 | 0.450 | 0.17 | 5.463 | 33.89 | −29.08 | −171.53 | −353.31 | yes |
| −1.0 | 20.551 | 0.14 | 0.216 | 0.17 | 5.411 | 33.57 | −30.32 | −173.94 | −356.91 | yes |
| 0.0 | 20.759 | 0.00 | 0.000 | 0.16 | 5.360 | 33.25 | −31.58 | −176.41 | −360.59 | yes |
| 1.0 | 20.966 | 0.13 | −0.199 | 0.16 | 5.311 | 32.95 | −32.85 | −178.90 | −364.31 | yes |
| 2.0 | 21.174 | 0.51 | −0.383 | 0.16 | 5.263 | 32.65 | −34.13 | −181.40 | −368.05 | yes |
| 3.5 | 21.485 | 1.50 | −0.629 | 0.15 | 5.194 | 32.22 | −36.06 | −185.20 | −373.73 | yes |
| 5.0 | 21.797 | 2.94 | −0.845 | 0.14 | 5.128 | 31.81 | −38.01 | −189.03 | −379.46 | yes |
| 7.0 | 22.212 | 5.45 | −1.090 | 0.12 | 5.046 | 31.31 | −40.61 | −194.16 | −387.14 | yes |
| 9.5 | 22.731 | 9.40 | −1.333 | 0.10 | 4.952 | 30.72 | −44.03 | −200.92 | −397.24 | yes |

The static energy is fitted by a third-order Birch–Murnaghan curve, which gives the calculated pressures within 0.01 GPa, and the phonons' free energy by a parabola, which misses it at 300 K by at most 0.036 meV per atom. Their sum F is least at the equilibrium volume. There B = V·∂²F/∂V², α = (∂s/∂V)/B with s the entropy, and Cp = Cv + T·V·B·α².

| T (K) | Volume (Å³/atom) | B (GPa) | α volume (10⁻⁶/K) | The same to first order | Cp (J/(K mol of atoms)) |
| --- | --- | --- | --- | --- | --- |
| 0 | 20.9996 | 19.7 | 0.0 | 0.0 | 0.000 |
| 50 | 21.0462 | 19.1 | 97.6 | 84.7 | 10.245 |
| 75 | 21.1062 | 18.5 | 128.9 | 109.7 | 14.216 |
| 100 | 21.1805 | 17.8 | 149.9 | 123.6 | 16.939 |
| 125 | 21.2641 | 17.2 | 166.1 | 131.7 | 18.923 |
| 150 | 21.3565 | 16.4 | 180.5 | 136.9 | 20.471 |
| 200 | 21.5650 | 15.0 | 208.4 | 142.7 | 22.852 |
| 250 | 21.8079 | 13.3 | 240.6 | 145.7 | 24.780 |
| 300 | 22.0939 | 11.6 | 283.1 | 147.5 | 26.662 |
| 350 | 22.4414 | 9.7 | 346.1 | 148.6 | 28.929 |

By 400 K the least free energy has left the volumes in the fit, and no value is given.

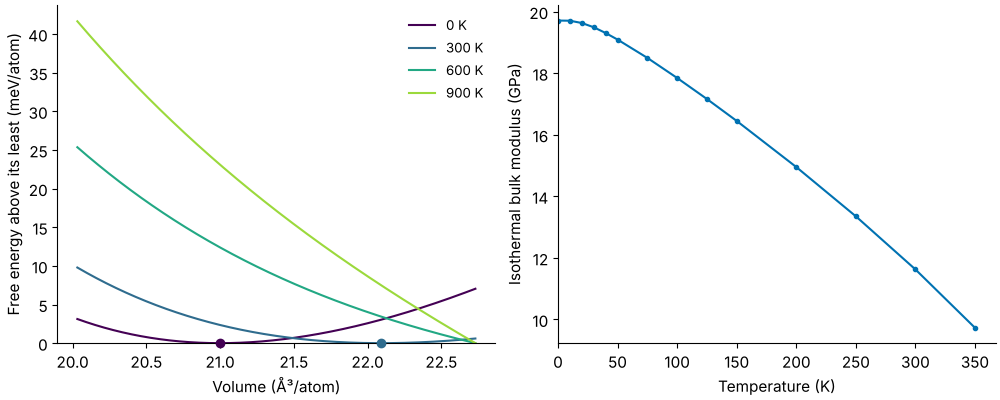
The fitted quasi-harmonic free energy of S2 against volume, each curve measured from its own lowest value, with a dot on each minimum that lies inside the range (left). The bulk modulus is the curvature at the minimum (right).

### Error bars

The first-order calculation was repeated with a supercell of 860 atoms, a mesh of 14×8×4 and strains of ±1.0%. Its lowest mode is 0.18 THz. At 300 K the two runs give the following.

| Run | α along a (10⁻⁶/K) | along b | along c | α volume | γ = αBV/Cv | Static B (GPa) | Cp (J/(K mol of atoms)) | Entropy (J/(K mol of atoms)) |
| --- | --- | --- | --- | --- | --- | --- | --- | --- |
| Main | 35.88 | 20.52 | 91.09 | 147.49 | 1.68 | 20.76 | 24.54 | 37.50 |
| Repeated | 33.59 | 21.23 | 91.92 | 146.74 | 1.67 | 20.78 | 24.52 | 37.51 |

The fit over volume was repeated without an outer volume.

| Fit | B (GPa) | α volume (10⁻⁶/K) |
| --- | --- | --- |
| All volumes | 11.62 | 283.08 |
| Without the smallest | 11.62 | 282.95 |
| Without the largest | 11.92 | 274.11 |

The potential was tested against r²SCAN+rVV10 in a cell of 20 atoms of S2, at rest and with every atom moved at random by about 0.06 Å along each axis, one way and then the opposite way. The part of the forces that changes sign is harmonic, and the part that keeps its sign is anharmonic.

| Part | DFT's rms force (eV/Å) | The potential's over DFT's, by least squares | Rms miss |
| --- | --- | --- | --- |
| Harmonic | 0.5771 | 0.95 | 7% |
| Anharmonic | 0.0754 | 0.92 | 11% |

Scaling each set of constants to match DFT gives a further row. The expansion goes as the cubic constants over the square of the harmonic ones, γ as their plain ratio, B as the harmonic ones, and the entropy as −1.5R times their logarithm.

| Value | Source | Arithmetic | Change |
| --- | --- | --- | --- |
| Volume expansion, first order (10⁻⁶/K) | supercell, mesh and strain | 146.74 − 147.49 | −0.75 |
| Volume expansion, first order (10⁻⁶/K) | the two theories | 283.08 − 147.49 | 135.59 |
| Volume expansion, first order (10⁻⁶/K) | the potential against DFT | 147.49 × (0.95²/0.92 − 1) | −2.81 |
| Volume expansion, quasi-harmonic over volume (10⁻⁶/K) | the two theories | 147.49 − 283.08 | −135.59 |
| Volume expansion, quasi-harmonic over volume (10⁻⁶/K) | the fit's range | 274.11 − 283.08 | −8.97 |
| Volume expansion, quasi-harmonic over volume (10⁻⁶/K) | the potential against DFT | 283.08 × (0.95²/0.92 − 1) | −5.38 |
| Grüneisen parameter, αBV/Cv | supercell, mesh and strain | 1.67 − 1.68 | −0.01 |
| Grüneisen parameter, αBV/Cv | the two theories | 135.59 × 0.0114, which is BV/Cv in 10⁶ K | 1.55 |
| Grüneisen parameter, αBV/Cv | the potential against DFT | 1.68 × (0.95/0.92 − 1) | 0.05 |
| Cp (J/(K mol of atoms)) | supercell, mesh and strain | 24.52 − 24.54 | −0.02 |
| Cp (J/(K mol of atoms)) | the expansion's bar | 2 × 135.62/147.49 × 1.71, which is Cp − Cv | 3.14 |
| Vibrational entropy (J/(K mol of atoms)) | supercell, mesh and strain | 37.51 − 37.50 | 0.01 |
| Vibrational entropy (J/(K mol of atoms)) | the potential against DFT | 1.5R × ln 0.95 | −0.64 |
| Static bulk modulus (GPa) | supercell, mesh and strain | 20.78 − 20.76 | 0.02 |
| Static bulk modulus (GPa) | the potential against DFT | 20.76 × (1/0.95 − 1) | 1.09 |
| Bulk modulus, quasi-harmonic over volume (GPa) | the fit's range | 11.92 − 11.62 | 0.30 |
| Bulk modulus, quasi-harmonic over volume (GPa) | the potential against DFT | 11.62 × (1/0.95 − 1) | 0.61 |

A value's bar is the root of the sum of the squares of its changes, and at least one in the last place that is printed.

## The polymorph's values

| At 300 K | Value | Error bar | The bar covers |
| --- | --- | --- | --- |
| Volume expansion, first order (10⁻⁶/K) | 147.5 | ±135.6 | supercell, mesh and strain; the two theories; the potential against DFT |
| Volume expansion, quasi-harmonic over volume (10⁻⁶/K) | 283.1 | ±136.0 | the two theories; the fit's range; the potential against DFT |
| Grüneisen parameter, αBV/Cv | 1.68 | ±1.55 | supercell, mesh and strain; the two theories; the potential against DFT |
| Cp (J/(K mol of atoms)) | 24.54 | ±3.14 | supercell, mesh and strain; the expansion's bar |
| Vibrational entropy (J/(K mol of atoms)) | 37.50 | ±0.64 | supercell, mesh and strain; the potential against DFT |
| Static bulk modulus (GPa) | 20.8 | ±1.1 | supercell, mesh and strain; the potential against DFT |
| Bulk modulus, quasi-harmonic over volume (GPa) | 11.6 | ±0.7 | the fit's range; the potential against DFT |
| Cp (J/(g K)) | 0.448 | ±0.057 | supercell, mesh and strain; the expansion's bar |
| Debye temperature of the hot limit, from the mean square frequency (K) | 430 | not calculated | nothing |

The linear expansion of S2 at 300 K, to first order and in 10⁻⁶/K, is:

| Run | Along a | Along b | Along c | Least principal value | Middle | Greatest |
| --- | --- | --- | --- | --- | --- | --- |
| Main | 35.9 | 20.5 | 91.1 | 20.5 | 35.9 | 91.1 |
| Repeated with other settings | 33.6 | 21.2 | 91.9 | 21.2 | 33.6 | 91.9 |

As a test, six supercells were drawn from the harmonic phonons' own distribution of displacements, with zero-point motion. This is the rms force that the harmonic constants miss in them, as a share of the whole, at the first of 100, 300 and 600 K where it passes 40%. The test's supercell is smaller than the phonons', and has harmonic constants of its own. A large share need not shift an element's mean frequency much.

| T (K) | All atoms of S2 | F | Rb | Xe |
| --- | --- | --- | --- | --- |
| 600 | 54% | 59% | 67% | 34% |

No bar covers anharmonicity beyond the quasi-harmonic level or the functional's error. The test against DFT enters only as overall ratios of the forces in a fixed cell, and strains nothing, so the potential's error can be far over these bars, most of all in the bulk modulus. In S2 54% of the rms force at 600 K isn't harmonic, so its values at that temperature and above are rough. No separate long-range electric term is added to the phonons, so the splitting of longitudinal from transverse optical modes is missing at Γ and rough near it. Values above room temperature assume that the phase survives.
